# Thermal conductivity of the lattice: KH2Pb2AuO4, polymorph F3

The DFT runs are in VASP (r²SCAN+rVV10).

The nominal charges in KH2Pb2AuO4 are K +1, H +1, Pb +2, Au +1 and O -2.

The phonons here are calculated in the learned interatomic potential that was used for the structure search.

Phonons carry heat in two ways. Each mode travels as a particle until it is scattered, which gives κ = Σ c·v·v·τ/V from its heat capacity c, group velocity v and lifetime τ. Where branches lie closer together than their widths, heat also passes between them like a wave. That second part, the coherence, comes from the terms of the Green–Kubo formula that join two different branches at one wave vector, each weighted by a Lorentzian of their difference in frequency with the sum of their widths. It is negligible in simple crystals, but its share grows with temperature, and it can dominate in large or soft cells. Both need the modes' widths, and so the cubic part of the energy.

Polymorph F3's values are those of ordering F3-1 (P2_1, 40 atoms) alone. It stands for 100% of the weight at 300 K, which is its own and that of any other orderings that weren't calculated and are assigned to it. It is periodic, so disorder among the sites isn't included.

## Polymorph F3

The structure (40 atoms in the primitive cell) is at rest in the potential, and its harmonic constants come from a supercell of 2720 atoms.

### How anharmonic it is

Six supercells were drawn at each temperature from the harmonic phonons' own distribution of displacements, with zero-point motion and without modes under 0.3 THz. The measure is the rms of the force that the harmonic constants miss, over the rms of the whole force. The test's supercell is smaller than the phonons', and has harmonic constants of its own. Perturbation theory is taken here to be rough where that passes 0.4.

| T (K) | All atoms | H | O | K | Au | Pb |
| --- | --- | --- | --- | --- | --- | --- |
| 100 | 0.450 | 0.473 | 0.445 | 0.299 | 0.165 | 0.239 |
| 300 | 0.492 | 0.523 | 0.487 | 0.449 | 0.233 | 0.385 |
| 600 | 0.573 | 0.597 | 0.581 | 0.628 | 0.342 | 0.529 |

### Third-order force constants

Each atom of the primitive cell was moved by ±0.03 Å along each axis, together with each atom within 5.60 Å of it, in a supercell of 160 atoms. That took 68,688 supercells. From the force F on a third atom, Φ = −[F(+,+) − F(+,−) − F(−,+) + F(−,−)]/(4h²), where h is the step. The constants were kept for the 45,460 ordered sets of three atoms, the first in the primitive cell, that all lie within that range of one another. They should not depend on the order of the three, and averaging over the orders changed them by 0.43%. They should also sum to zero over any one atom, since moving the whole crystal costs nothing. The cut-off breaks that rule slightly, and restoring it changed them by 0.32%.

### Widths

A mode decays into two others, or merges with one, at a rate given by the golden rule, and its width is that rate over 2π. The sum runs over a mesh of 135 wave vectors, of which 40 are distinct, with tetrahedra for the conservation of energy. Natural isotopes add a width that doesn't depend on temperature. Widths here are full widths in THz, and a lifetime is τ = 1/(2π × width). These are the optical modes at Γ. The rule fails for a mode that is wider than its frequency, and overstates the isotopes' width in a flat branch. No separate long-range electric term is added to the phonons, so the splitting of longitudinal from transverse optical modes is missing at Γ and rough near it.

| Mode | THz | Width at 100 K | 300 K | 600 K | From isotopes | Lifetime at 300 K (ps) |
| --- | --- | --- | --- | --- | --- | --- |
| 4 | 0.45 | 0.0062 | 0.0200 | 0.0403 | 0.0000 | 7.96 |
| 5 | 0.75 | 0.0060 | 0.0195 | 0.0396 | 0.0000 | 8.15 |
| 6 | 0.91 | 0.0052 | 0.0172 | 0.0348 | 0.0000 | 9.28 |
| 7 | 0.96 | 0.0121 | 0.0407 | 0.0825 | 0.0000 | 3.91 |
| 8 | 1.08 | 0.0063 | 0.0206 | 0.0417 | 0.0000 | 7.72 |
| 9 | 1.20 | 0.0631 | 0.2161 | 0.4412 | 0.0000 | 0.736 |
| 10 | 1.28 | 0.0366 | 0.1187 | 0.2400 | 0.0000 | 1.34 |
| 11 | 1.35 | 0.0542 | 0.1747 | 0.3532 | 0.0000 | 0.911 |
| 12 | 1.51 | 0.0185 | 0.0590 | 0.1190 | 0.0000 | 2.70 |
| 13 | 1.52 | 0.0197 | 0.0652 | 0.1331 | 0.0000 | 2.44 |
| 14 | 1.55 | 0.0303 | 0.0960 | 0.1939 | 0.0000 | 1.66 |
| 15 | 1.59 | 0.0375 | 0.1241 | 0.2516 | 0.0000 | 1.28 |
| 16 | 1.61 | 0.0252 | 0.0835 | 0.1693 | 0.0000 | 1.90 |
| 17 | 1.71 | 0.0328 | 0.1059 | 0.2142 | 0.0001 | 1.50 |
| 18 | 1.72 | 0.0553 | 0.1789 | 0.3624 | 0.0000 | 0.890 |
| 19 | 1.78 | 0.0375 | 0.1283 | 0.2617 | 0.0000 | 1.24 |
| 20 | 1.83 | 0.0324 | 0.1047 | 0.2118 | 0.0000 | 1.52 |
| 21 | 1.91 | 0.0291 | 0.0951 | 0.1926 | 0.0001 | 1.67 |
| 22 | 1.93 | 0.0485 | 0.1551 | 0.3131 | 0.0002 | 1.03 |
| 23 | 1.97 | 0.0287 | 0.0940 | 0.1908 | 0.0000 | 1.69 |
| 24 | 2.01 | 0.0975 | 0.3199 | 0.6498 | 0.0001 | 0.497 |
| 25 | 2.08 | 0.0422 | 0.1390 | 0.2822 | 0.0002 | 1.14 |
| 26 | 2.19 | 0.0230 | 0.0761 | 0.1544 | 0.0000 | 2.09 |
| 27 | 2.21 | 0.0484 | 0.1581 | 0.3199 | 0.0003 | 1.01 |
| 28 | 2.24 | 0.0239 | 0.0804 | 0.1634 | 0.0001 | 1.98 |
| 29 | 2.28 | 0.0361 | 0.1153 | 0.2328 | 0.0001 | 1.38 |
| 30 | 2.33 | 0.0366 | 0.1218 | 0.2478 | 0.0003 | 1.30 |
| 31 | 2.35 | 0.0448 | 0.1486 | 0.3023 | 0.0002 | 1.07 |
| 32 | 2.36 | 0.0349 | 0.1159 | 0.2356 | 0.0003 | 1.37 |
| 33 | 2.40 | 0.0349 | 0.1176 | 0.2398 | 0.0002 | 1.35 |
| 34 | 2.65 | 0.0441 | 0.1449 | 0.2958 | 0.0001 | 1.10 |
| 35 | 2.71 | 0.0565 | 0.1876 | 0.3816 | 0.0003 | 0.847 |
| 36 | 2.76 | 0.0489 | 0.1668 | 0.3397 | 0.0002 | 0.953 |
| 37 | 2.88 | 0.0637 | 0.2021 | 0.4077 | 0.0006 | 0.785 |
| 38 | 2.93 | 0.0802 | 0.2585 | 0.5222 | 0.0019 | 0.611 |
| 39 | 2.99 | 0.0911 | 0.2942 | 0.5959 | 0.0012 | 0.539 |
| 40 | 3.02 | 0.1267 | 0.4091 | 0.8301 | 0.0005 | 0.389 |
| 41 | 3.13 | 0.1230 | 0.3867 | 0.7785 | 0.0011 | 0.410 |
| 42 | 3.32 | 0.0830 | 0.2664 | 0.5387 | 0.0007 | 0.596 |
| 43 | 3.43 | 0.0662 | 0.2107 | 0.4256 | 0.0006 | 0.753 |
| 44 | 3.54 | 0.0837 | 0.2759 | 0.5630 | 0.0002 | 0.576 |
| 45 | 3.61 | 0.1088 | 0.3588 | 0.7305 | 0.0002 | 0.443 |
| 46 | 3.67 | 0.0857 | 0.2798 | 0.5689 | 0.0002 | 0.568 |
| 47 | 3.72 | 0.0630 | 0.1973 | 0.3986 | 0.0004 | 0.805 |
| 48 | 3.81 | 0.0736 | 0.2227 | 0.4474 | 0.0002 | 0.714 |
| 49 | 3.86 | 0.1013 | 0.3165 | 0.6386 | 0.0009 | 0.501 |
| 50 | 4.03 | 0.0988 | 0.3023 | 0.6087 | 0.0007 | 0.525 |
| 51 | 4.18 | 0.1397 | 0.4248 | 0.8548 | 0.0018 | 0.373 |
| 52 | 4.42 | 0.3282 | 1.0183 | 2.0541 | 0.0001 | 0.156 |
| 53 | 5.08 | 0.1919 | 0.6036 | 1.2171 | 0.0006 | 0.263 |
| 54 | 5.12 | 0.1540 | 0.5003 | 1.0163 | 0.0002 | 0.318 |
| 55 | 5.24 | 0.2482 | 0.7569 | 1.5238 | 0.0011 | 0.210 |
| 56 | 5.62 | 0.2718 | 0.8159 | 1.6423 | 0.0002 | 0.195 |
| 57 | 5.64 | 0.2097 | 0.6327 | 1.2708 | 0.0004 | 0.251 |
| 58 | 5.64 | 0.1697 | 0.5465 | 1.1083 | 0.0006 | 0.291 |
| 59 | 5.75 | 0.1759 | 0.5637 | 1.1416 | 0.0003 | 0.282 |
| 60 | 5.83 | 0.2058 | 0.6613 | 1.3399 | 0.0002 | 0.241 |
| 61 | 6.49 | 0.1732 | 0.5737 | 1.1683 | 0.0003 | 0.277 |
| 62 | 6.79 | 0.1426 | 0.3990 | 0.7942 | 0.0091 | 0.390 |
| 63 | 6.90 | 0.1298 | 0.3761 | 0.7523 | 0.0022 | 0.421 |
| 64 | 8.36 | 0.1427 | 0.4115 | 0.8241 | 0.0028 | 0.384 |
| 65 | 8.43 | 0.1754 | 0.4962 | 0.9898 | 0.0021 | 0.319 |
| 66 | 8.64 | 0.2782 | 0.7964 | 1.5916 | 0.0014 | 0.199 |
| 67 | 9.16 | 0.3693 | 1.1107 | 2.2315 | 0.0017 | 0.143 |
| 68 | 9.51 | 0.2897 | 0.8851 | 1.7821 | 0.0014 | 0.180 |
| 69 | 9.80 | 0.4586 | 1.3837 | 2.7826 | 0.0010 | 0.115 |
| 70 | 10.00 | 0.2972 | 0.9021 | 1.8138 | 0.0006 | 0.176 |
| 71 | 10.20 | 0.2217 | 0.6170 | 1.2288 | 0.0048 | 0.256 |
| 72 | 10.37 | 0.1957 | 0.5365 | 1.0669 | 0.0007 | 0.296 |
| 73 | 10.38 | 0.3001 | 0.8354 | 1.6623 | 0.0011 | 0.190 |
| 74 | 10.51 | 0.3124 | 0.8508 | 1.6936 | 0.0025 | 0.187 |
| 75 | 10.56 | 0.3144 | 0.8761 | 1.7478 | 0.0005 | 0.182 |
| 76 | 10.91 | 0.1954 | 0.5601 | 1.1190 | 0.0018 | 0.283 |
| 77 | 11.14 | 0.1972 | 0.5187 | 1.0249 | 0.0026 | 0.305 |
| 78 | 11.29 | 0.1831 | 0.4958 | 0.9850 | 0.0013 | 0.320 |
| 79 | 11.31 | 0.1884 | 0.4999 | 0.9892 | 0.0015 | 0.317 |
| 80 | 11.53 | 0.2188 | 0.5796 | 1.1496 | 0.0016 | 0.274 |
| 81 | 11.78 | 0.1821 | 0.5351 | 1.0794 | 0.0046 | 0.295 |
| 82 | 11.92 | 0.0744 | 0.2053 | 0.4078 | 0.0032 | 0.764 |
| 83 | 12.08 | 0.1396 | 0.3444 | 0.6765 | 0.0008 | 0.461 |
| 84 | 12.43 | 0.2080 | 0.5131 | 1.0022 | 0.0008 | 0.310 |
| 85 | 13.41 | 0.2073 | 0.4894 | 0.9502 | 0.0030 | 0.323 |
| 86 | 13.50 | 0.2092 | 0.4885 | 0.9465 | 0.0059 | 0.322 |
| 87 | 13.50 | 0.2250 | 0.5361 | 1.0421 | 0.0060 | 0.294 |
| 88 | 13.98 | 0.2141 | 0.4748 | 0.9110 | 0.0045 | 0.332 |
| 89 | 15.67 | 0.1286 | 0.2657 | 0.5054 | 0.0000 | 0.599 |
| 90 | 15.85 | 0.1092 | 0.2069 | 0.3907 | 0.0000 | 0.769 |
| 91 | 16.05 | 0.0728 | 0.1503 | 0.2885 | 0.0314 | 0.876 |
| 92 | 16.20 | 0.1187 | 0.2461 | 0.4663 | 0.0074 | 0.628 |
| 93 | 16.32 | 0.1156 | 0.2218 | 0.4145 | 0.0153 | 0.671 |
| 94 | 16.82 | 0.1197 | 0.2286 | 0.4285 | 0.0149 | 0.654 |
| 95 | 16.92 | 0.1296 | 0.2291 | 0.4289 | 0.0175 | 0.645 |
| 96 | 17.11 | 0.1541 | 0.3158 | 0.5979 | 0.0027 | 0.500 |
| 97 | 23.89 | 0.4255 | 1.4329 | 2.9402 | 0.0000 | 0.111 |
| 98 | 24.59 | 0.1459 | 0.4458 | 0.9051 | 0.6723 | 0.142 |
| 99 | 25.62 | 0.3146 | 1.2289 | 2.6185 | 0.0000 | 0.130 |
| 100 | 25.66 | 0.2418 | 0.9672 | 2.0735 | 0.1079 | 0.148 |
| 101 | 27.11 | 0.6365 | 1.7294 | 3.4342 | 0.0585 | 0.0890 |
| 102 | 27.18 | 0.9065 | 2.5491 | 5.0797 | 0.0414 | 0.0614 |
| 103 | 27.24 | 0.6526 | 1.8644 | 3.7403 | 0.4288 | 0.0694 |
| 104 | 29.91 | 0.3860 | 0.9052 | 1.7301 | 0.1881 | 0.146 |
| 105 | 29.94 | 0.3680 | 0.9188 | 1.7857 | 0.3418 | 0.126 |
| 106 | 30.64 | 0.9354 | 2.1379 | 4.0664 | 0.0780 | 0.0718 |
| 107 | 30.68 | 1.0019 | 2.1003 | 3.9081 | 0.1313 | 0.0713 |
| 108 | 32.43 | 0.8055 | 1.6427 | 3.0130 | 0.0934 | 0.0917 |
| 109 | 32.62 | 0.3945 | 0.8240 | 1.5260 | 1.4368 | 0.0704 |
| 110 | 32.63 | 0.4808 | 0.9860 | 1.8153 | 1.1143 | 0.0758 |
| 111 | 34.76 | 0.6635 | 1.4242 | 2.6448 | 0.1968 | 0.0982 |
| 112 | 34.78 | 0.6933 | 1.4618 | 2.7029 | 0.1717 | 0.0974 |
| 113 | 100.70 | 0.2474 | 1.0148 | 2.2070 | 0.0000 | 0.157 |
| 114 | 100.72 | 0.2395 | 0.9784 | 2.1245 | 0.2090 | 0.134 |
| 115 | 104.00 | 0.4293 | 1.4266 | 2.9390 | the rule fails | none |
| 116 | 104.01 | 0.3310 | 1.1474 | 2.3841 | the rule fails | none |
| 117 | 104.02 | 0.3978 | 1.3725 | 2.8490 | 3.1346 | 0.0353 |
| 118 | 105.25 | 0.5625 | 1.3688 | 2.5935 | the rule fails | none |
| 119 | 105.34 | 0.4472 | 1.0423 | 1.9520 | 0.3352 | 0.116 |
| 120 | 105.71 | 0.3223 | 0.7921 | 1.5040 | 1.7549 | 0.0625 |

Over the whole mesh at 300 K, with the branches numbered by frequency and the means weighted by heat capacity:

| Branch | Mean THz | Heat capacity (kJ/(m³ K)) | Mean speed (km/s) | Mean width (THz) | Particle conductivity (mW/(m K)) |
| --- | --- | --- | --- | --- | --- |
| 1 | 0.55 | 21.3 | 0.723 | 0.0495 | 49.9 |
| 2 | 0.64 | 21.3 | 0.660 | 0.0471 | 59.0 |
| 3 | 0.72 | 21.3 | 0.554 | 0.0473 | 24.4 |
| 4 | 0.79 | 21.4 | 0.744 | 0.0439 | 36.2 |
| 5 | 0.92 | 21.4 | 0.616 | 0.0412 | 24.1 |
| 6 | 1.00 | 21.4 | 0.527 | 0.0389 | 14.9 |
| 7 | 1.07 | 21.4 | 0.470 | 0.0465 | 6.8 |
| 8 | 1.15 | 21.4 | 0.473 | 0.0460 | 7.1 |
| 9 | 1.22 | 21.4 | 0.474 | 0.0601 | 5.6 |
| 10 | 1.30 | 21.4 | 0.430 | 0.0758 | 4.0 |
| 11 | 1.38 | 21.4 | 0.362 | 0.0889 | 2.6 |
| 12 | 1.45 | 21.4 | 0.322 | 0.0906 | 1.7 |
| 13 | 1.52 | 21.3 | 0.322 | 0.0831 | 1.8 |
| 14 | 1.58 | 21.3 | 0.396 | 0.0819 | 2.8 |
| 15 | 1.64 | 21.3 | 0.367 | 0.0789 | 2.5 |
| 16 | 1.70 | 21.3 | 0.337 | 0.0840 | 1.9 |
| 17 | 1.78 | 21.3 | 0.304 | 0.0813 | 1.6 |
| 18 | 1.84 | 21.3 | 0.391 | 0.0867 | 2.6 |
| 19 | 1.92 | 21.3 | 0.281 | 0.0932 | 1.1 |
| 20 | 1.97 | 21.3 | 0.362 | 0.0931 | 2.0 |
| 21 | 2.03 | 21.3 | 0.327 | 0.0986 | 1.6 |
| 22 | 2.09 | 21.3 | 0.314 | 0.1062 | 1.4 |
| 23 | 2.13 | 21.2 | 0.331 | 0.1100 | 1.4 |
| 24 | 2.18 | 21.2 | 0.290 | 0.1036 | 1.2 |
| 25 | 2.23 | 21.2 | 0.317 | 0.0997 | 1.3 |
| 26 | 2.28 | 21.2 | 0.321 | 0.1038 | 1.4 |
| 27 | 2.33 | 21.2 | 0.287 | 0.1097 | 1.1 |
| 28 | 2.38 | 21.2 | 0.331 | 0.1161 | 1.3 |
| 29 | 2.44 | 21.2 | 0.353 | 0.1247 | 1.4 |
| 30 | 2.49 | 21.2 | 0.357 | 0.1325 | 1.3 |
| 31 | 2.58 | 21.2 | 0.480 | 0.1439 | 2.1 |
| 32 | 2.65 | 21.1 | 0.488 | 0.1620 | 2.2 |
| 33 | 2.74 | 21.1 | 0.560 | 0.1783 | 2.5 |
| 34 | 2.83 | 21.1 | 0.522 | 0.1787 | 2.2 |
| 35 | 2.91 | 21.1 | 0.463 | 0.2013 | 1.4 |
| 36 | 2.98 | 21.1 | 0.485 | 0.2051 | 1.7 |
| 37 | 3.05 | 21.0 | 0.520 | 0.2255 | 1.6 |
| 38 | 3.11 | 21.0 | 0.452 | 0.2452 | 1.2 |
| 39 | 3.20 | 21.0 | 0.584 | 0.2470 | 1.9 |
| 40 | 3.29 | 21.0 | 0.488 | 0.2737 | 1.3 |
| 41 | 3.40 | 20.9 | 0.458 | 0.2442 | 1.3 |
| 42 | 3.53 | 20.9 | 0.491 | 0.2335 | 1.4 |
| 43 | 3.68 | 20.8 | 0.360 | 0.2236 | 0.8 |
| 44 | 3.74 | 20.8 | 0.458 | 0.2207 | 1.7 |
| 45 | 3.82 | 20.8 | 0.406 | 0.2378 | 1.4 |
| 46 | 3.88 | 20.8 | 0.336 | 0.2569 | 0.7 |
| 47 | 4.13 | 20.7 | 0.680 | 0.3452 | 2.1 |
| 48 | 4.21 | 20.7 | 0.665 | 0.3243 | 2.5 |
| 49 | 4.32 | 20.6 | 0.940 | 0.3141 | 4.2 |
| 50 | 4.44 | 20.6 | 0.733 | 0.3394 | 2.4 |
| 51 | 4.54 | 20.5 | 0.848 | 0.3834 | 3.4 |
| 52 | 5.04 | 20.3 | 0.665 | 0.5766 | 1.0 |
| 53 | 5.19 | 20.3 | 0.384 | 0.5699 | 0.5 |
| 54 | 5.30 | 20.2 | 0.486 | 0.6010 | 0.6 |
| 55 | 5.83 | 20.0 | 1.452 | 0.6839 | 4.3 |
| 56 | 6.08 | 19.8 | 1.107 | 0.5507 | 3.0 |
| 57 | 6.17 | 19.8 | 1.147 | 0.5623 | 3.7 |
| 58 | 6.61 | 19.5 | 2.496 | 0.5829 | 23.0 |
| 59 | 6.75 | 19.5 | 2.028 | 0.5777 | 13.0 |
| 60 | 7.20 | 19.2 | 2.826 | 0.8143 | 13.1 |
| 61 | 7.50 | 19.0 | 1.362 | 0.7189 | 3.7 |
| 62 | 7.63 | 19.0 | 1.506 | 0.6896 | 5.1 |
| 63 | 7.95 | 18.8 | 1.963 | 0.7659 | 11.5 |
| 64 | 8.42 | 18.5 | 0.450 | 0.7106 | 0.3 |
| 65 | 8.57 | 18.4 | 0.485 | 0.6695 | 0.5 |
| 66 | 8.73 | 18.3 | 0.622 | 0.8072 | 0.8 |
| 67 | 9.03 | 18.1 | 0.707 | 0.8126 | 0.7 |
| 68 | 9.19 | 18.0 | 0.732 | 0.8361 | 0.8 |
| 69 | 9.46 | 17.8 | 1.291 | 0.8860 | 2.6 |
| 70 | 9.62 | 17.7 | 1.015 | 0.8083 | 1.6 |
| 71 | 9.86 | 17.5 | 0.749 | 0.6819 | 1.1 |
| 72 | 9.93 | 17.5 | 0.985 | 0.7163 | 1.5 |
| 73 | 10.38 | 17.1 | 1.214 | 0.8134 | 2.0 |
| 74 | 10.65 | 16.9 | 0.754 | 0.7064 | 1.4 |
| 75 | 10.83 | 16.8 | 0.780 | 0.6732 | 1.1 |
| 76 | 11.01 | 16.7 | 0.739 | 0.5881 | 1.1 |
| 77 | 11.18 | 16.5 | 0.570 | 0.5279 | 0.7 |
| 78 | 11.38 | 16.4 | 0.573 | 0.5390 | 0.8 |
| 79 | 11.48 | 16.3 | 0.686 | 0.5273 | 1.1 |
| 80 | 11.67 | 16.2 | 0.670 | 0.4554 | 1.3 |
| 81 | 11.91 | 16.0 | 0.628 | 0.5598 | 0.9 |
| 82 | 12.10 | 15.8 | 0.676 | 0.5169 | 1.1 |
| 83 | 12.41 | 15.6 | 0.897 | 0.5400 | 1.9 |
| 84 | 12.66 | 15.4 | 0.538 | 0.5270 | 0.6 |
| 85 | 13.69 | 14.6 | 0.592 | 0.4351 | 0.7 |
| 86 | 13.74 | 14.6 | 0.541 | 0.4162 | 0.7 |
| 87 | 13.92 | 14.4 | 0.891 | 0.3999 | 1.9 |
| 88 | 14.19 | 14.2 | 0.676 | 0.4273 | 1.2 |
| 89 | 15.74 | 13.0 | 0.156 | 0.2360 | 0.1 |
| 90 | 15.91 | 12.8 | 0.290 | 0.2246 | 0.3 |
| 91 | 16.05 | 12.7 | 0.193 | 0.1993 | 0.2 |
| 92 | 16.13 | 12.7 | 0.280 | 0.2298 | 0.4 |
| 93 | 16.32 | 12.5 | 0.488 | 0.2952 | 1.2 |
| 94 | 16.60 | 12.3 | 0.429 | 0.2895 | 0.5 |
| 95 | 16.87 | 12.1 | 0.369 | 0.2682 | 0.5 |
| 96 | 16.99 | 12.0 | 0.631 | 0.2788 | 1.1 |
| 97 | 24.13 | 7.0 | 0.472 | 0.6782 | 0.2 |
| 98 | 24.56 | 6.8 | 0.232 | 1.1881 | 0.0 |
| 99 | 25.98 | 6.0 | 0.674 | 1.7293 | 0.1 |
| 100 | 26.00 | 6.0 | 0.666 | 1.8537 | 0.1 |
| 101 | 27.24 | 5.4 | 0.124 | 1.7658 | 0.0 |
| 102 | 27.26 | 5.3 | 0.126 | 1.8023 | 0.0 |
| 103 | 28.02 | 5.0 | 2.411 | 1.7578 | 1.2 |
| 104 | 30.01 | 4.1 | 0.164 | 1.5182 | 0.0 |
| 105 | 30.04 | 4.1 | 0.146 | 1.7407 | 0.0 |
| 106 | 30.70 | 3.9 | 1.454 | 2.3240 | 0.3 |
| 107 | 30.97 | 3.8 | 0.635 | 2.2045 | 0.1 |
| 108 | 31.72 | 3.5 | 1.291 | 1.6284 | 0.4 |
| 109 | 32.67 | 3.2 | 0.249 | 1.9903 | 0.0 |
| 110 | 32.68 | 3.2 | 0.249 | 1.7196 | 0.0 |
| 111 | 34.18 | 2.7 | 1.292 | 1.5171 | 0.2 |
| 112 | 34.19 | 2.7 | 1.305 | 1.4884 | 0.2 |
| 113 | 101.10 | 0.0 | 0.726 | 3.2040 | 0.0 |
| 114 | 101.15 | 0.0 | 0.695 | 2.6041 | 0.0 |
| 115 | 104.00 | 0.0 | 0.161 | the rule fails | 0.0 |
| 116 | 104.04 | 0.0 | 0.219 | the rule fails | 0.0 |
| 117 | 104.46 | 0.0 | 0.891 | 3.5613 | 0.0 |
| 118 | 105.19 | 0.0 | 0.313 | the rule fails | 0.0 |
| 119 | 105.22 | 0.0 | 0.192 | 6.9251 | 0.0 |
| 120 | 105.48 | 0.0 | 0.628 | 4.2842 | 0.0 |

The heat capacity comes to 1.90 MJ/(m³ K), and the last column to 0.424 W/(m K). The mean mode moves at 0.65 km/s and has a width of 0.38 THz, against a mean spacing between branches of 105.86/120 = 0.88 THz. Weighted by the particle conductivity, the median speed is 1.27 km/s, the median lifetime 3.4 ps and the median mean free path 2.1 nm.

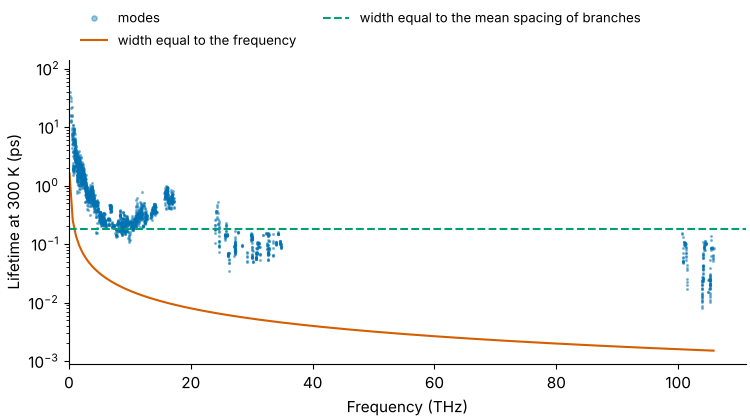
The lifetimes at 300 K of 2,500 modes of F3, picked at random from the mesh's distinct wave vectors. Modes below the dashed line overlap their neighbours, as do some above it where branches crowd. Below the solid line a mode would hardly oscillate, and none of those drawn lies there. The short lifetimes in flat branches from 104.0 THz up are probably artefacts of the rule for isotopes, which fails there.

### The conductivity

Conductivities are in W/(m K). x, y and z are the Cartesian axes in which the conventional cell's unit vectors are a = (1.000, 0.000, 0.000), b = (0.000, 1.000, 0.000), c = (−0.046, 0.000, 0.999).

| T (K) | xx | yy | zz | yz | xz | xy | Mean as particles | Mean between branches | Mean in total | Width ÷ frequency, capped at 100%, mean by heat capacity |
| --- | --- | --- | --- | --- | --- | --- | --- | --- | --- | --- |
| 50 | 1.979 | 3.032 | 1.867 | 0.000 | 0.015 | 0.000 | 2.202 | 0.091 | 2.293 | 0.8% |
| 100 | 1.031 | 2.052 | 0.925 | 0.000 | −0.024 | 0.000 | 1.124 | 0.212 | 1.336 | 2.0% |
| 150 | 0.807 | 1.747 | 0.707 | 0.000 | −0.029 | 0.000 | 0.790 | 0.297 | 1.087 | 3.1% |
| 200 | 0.716 | 1.563 | 0.619 | 0.000 | −0.029 | 0.000 | 0.612 | 0.354 | 0.966 | 4.2% |
| 300 | 0.641 | 1.343 | 0.544 | 0.000 | −0.027 | 0.000 | 0.424 | 0.419 | 0.843 | 6.2% |
| 400 | 0.612 | 1.215 | 0.512 | 0.000 | −0.025 | 0.000 | 0.324 | 0.455 | 0.780 | 8.1% |
| 500 | 0.598 | 1.132 | 0.495 | 0.000 | −0.023 | 0.000 | 0.263 | 0.479 | 0.742 | 10.0% |
| 600 | 0.592 | 1.073 | 0.486 | 0.000 | −0.022 | 0.000 | 0.221 | 0.496 | 0.717 | 11.9% |
| 750 | 0.590 | 1.012 | 0.480 | 0.000 | −0.020 | 0.000 | 0.178 | 0.516 | 0.694 | 14.8% |
| 900 | 0.592 | 0.971 | 0.478 | 0.000 | −0.020 | 0.000 | 0.149 | 0.531 | 0.680 | 17.6% |

At 300 K the principal values are 0.537, 0.648 and 1.34, and the terms between branches give 50% of the mean. From 300 to 600 K the mean goes as T to the power −0.23, where particles with a classical heat capacity would give −1. The value at 50 K hangs on few modes, and is the least sure.

With the heat capacity C, the mean conductivity gives the diffusivity κ/C, which sets how fast a change of temperature spreads, and the effusivity √(κC), which sets how much heat a surface takes up.

| T (K) | κ (W/(m K)) | C (MJ/(m³ K)) | Diffusivity (mm²/s) | Effusivity (W √s/(m² K)) |
| --- | --- | --- | --- | --- |
| 100 | 1.34 | 1.18 | 1.13 | 1250 |
| 300 | 0.843 | 1.90 | 0.443 | 1270 |
| 600 | 0.717 | 2.22 | 0.324 | 1260 |

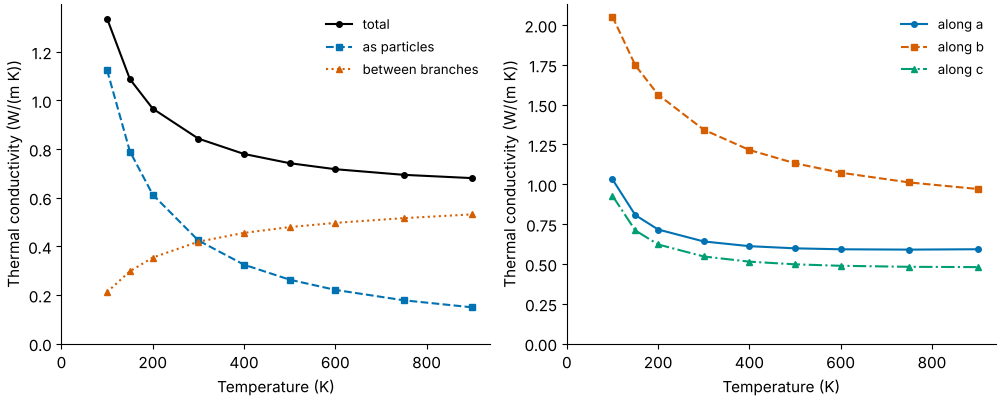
The lattice's thermal conductivity of F3, from the first run (on a mesh, with Lorentzian lines), as the mean over directions with its two parts (left), and in total along the conventional cell's axes (right).

### Which phonons carry it

| Frequency (THz) | Particle conductivity at 300 K (mW/(m K)) |
| --- | --- |
| 0.00 to 5.29 | 307.4 |
| 5.29 to 10.59 | 93.4 |
| 10.59 to 15.88 | 16.1 |
| 15.88 to 21.17 | 4.1 |
| 21.17 to 26.47 | 0.5 |
| 26.47 to 31.76 | 1.6 |
| 31.76 to 37.05 | 0.8 |
| 37.05 to 42.35 | 0.0 |
| 42.35 to 47.64 | 0.0 |
| 47.64 to 52.93 | 0.0 |
| 52.93 to 58.23 | 0.0 |
| 58.23 to 63.52 | 0.0 |
| 63.52 to 68.81 | 0.0 |
| 68.81 to 74.11 | 0.0 |
| 74.11 to 79.40 | 0.0 |
| 79.40 to 84.69 | 0.0 |
| 84.69 to 89.99 | 0.0 |
| 89.99 to 95.28 | 0.0 |
| 95.28 to 100.57 | 0.0 |
| 100.57 to 105.87 | 0.0 |

| Mean free path up to (nm) | Share of the particle conductivity |
| --- | --- |
| 0.12 | 0.5% |
| 0.24 | 3.5% |
| 0.48 | 13.5% |
| 0.96 | 30.8% |
| 1.9 | 46.4% |
| 3.9 | 55.7% |
| 7.7 | 63.3% |
| 15 | 78.0% |
| 31 | 91.5% |

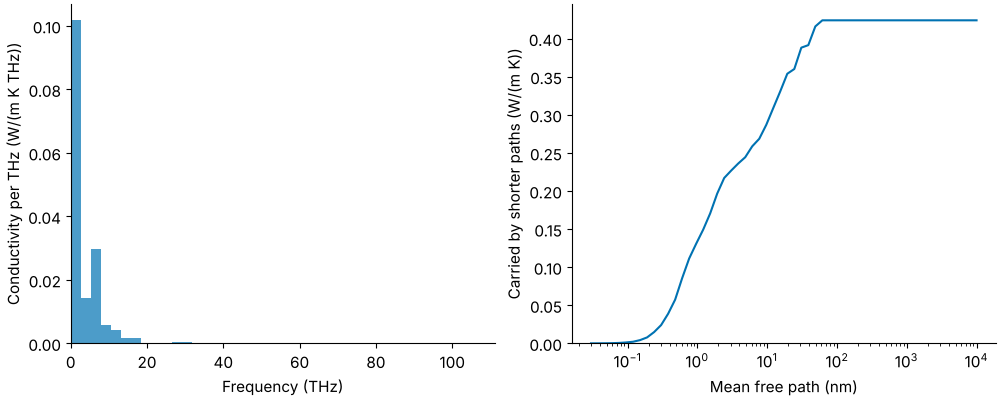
Which phonons of F3 carry the particle part of the conductivity at 300 K, by frequency (left) and accumulated over mean free path (right). Half of it comes from under 1.1 THz, and half from paths shorter than 2.1 nm.

Walls a distance L apart add a rate of about v/L to each mode. This is the mean conductivity with them, taking the terms between branches as unchanged, beside that of an isotopically pure crystal.

| T (K) | Large crystal | L = 10 nm | L = 30 nm | L = 100 nm | L = 1,000 nm | No isotopes |
| --- | --- | --- | --- | --- | --- | --- |
| 100 | 1.34 | 0.691 | 0.890 | 1.09 | 1.30 | 1.34 |
| 300 | 0.843 | 0.708 | 0.767 | 0.811 | 0.839 | 0.844 |
| 600 | 0.717 | 0.670 | 0.694 | 0.708 | 0.716 | 0.718 |

### Convergence

At 300 K, as means over directions in W/(m K):

| Run | Wave vectors | Range of the constants (Å) | As particles | Between branches | Total |
| --- | --- | --- | --- | --- | --- |
| Main | 135 | 5.60 | 0.424 | 0.419 | 0.843 |
| Coarser mesh | 56 | 5.60 | 0.339 | 0.432 | 0.771 |
| Coarser mesh and shorter range | 56 | 4.60 | 0.315 | 0.434 | 0.749 |

The bar below also uses the test against r²SCAN+rVV10 that was made for the thermal expansion, in which the potential's harmonic forces were 1.02 times DFT's, and its anharmonic ones 1.03 times.

The runs' differences give an error bar on the mean at 300 K. Where the finer mesh gives more, what a mesh misses is taken to go as its spacing. The particle part goes as the harmonic constants to the power 3.5, over the square of the cubic ones, and the coherence roughly as the root of the harmonic ones. Scaling each set to match DFT's forces gives the last two rows.

| Source | Arithmetic | Change (W/(m K)) |
| --- | --- | --- |
| Mesh, carried on to an endless one | (0.843 − 0.771)/(∛(135/56) − 1) | 0.211 |
| Range of the constants | 0.749 − 0.771 | −0.022 |
| The potential against DFT, in the particle part | 0.424 × (1.03²/1.02^3.5 − 1) | −0.004 |
| The potential against DFT, in the coherence | 0.419 × (1/√1.02 − 1) | −0.004 |

The root of the sum of their squares is 0.212 W/(m K).

A finite mesh misses the longest sound waves, and relaxation times treat collisions that keep the crystal momentum as if they resisted the flow. Both tend to make the value too low, and leaving out four-phonon scattering and defects makes it too high.

## The polymorph's values

At 300 K the mean is 0.84 ± 0.21 W/(m K). That bar is the mean's alone, and covers the mesh and the range of the third-order constants, and the potential's difference from DFT. It doesn't cover the harmonic supercell's size, four-phonon scattering, the shift of frequencies with temperature or defects, which may matter more.

At 300 K F3 conducts 0.641, 1.34 and 0.547 W/(m K) along its conventional axes a, b and c. Half of its particle part comes from mean free paths under 2.1 nm, and grains of 30 nm would bring the mean down to 0.767 W/(m K).

In F3 45% of the rms force at 100 K isn't harmonic, so its values at that temperature and above are rough. No separate long-range electric term is added to the phonons, so the splitting of longitudinal from transverse optical modes is missing at Γ and rough near it. The values are for a perfect crystal, and assume that the phase survives at each temperature.






Further known sources of error: the Lorentzian lines, which overstate the terms between branches.
